# Band edges against the vacuum: CsAl3HgH12, polymorph F1

The nominal charges in CsAl3HgH12 are Cs +1, Al +3, Hg +2 and H -1.

## Set-up

The slabs are cut from F1-1, the ordering of polymorph F1 that stands for the most weight at 300 K, 96%. The slabs are those of the surface energies, with the same indices.

A crystal's levels have no zero of their own, so a slab ties them to the vacuum. A thin slab's own levels are moved by its faces and by confinement, so the crystal's edges are carried into it instead, by the potential at the cores of the atoms in its middle. The ionisation energy runs from the valence top to the vacuum, and the electron affinity from the conduction bottom. Both depend on the face, through its dipole.

## The crystal

In r²SCAN+rVV10 on a 4×3×3 mesh, VASP printed the potential at each atom's core, and the levels at the k-points of the two edges:

```
 average (electrostatic) potential at core
       1 -33.2514       2 -35.0811       3 -32.4633       4 -32.2360       5 -33.6507
       6 -33.6503       7 -33.5559       8 -33.5825       9 -33.5814      10 -33.5031
      11 -33.2753      12 -35.0911      13 -33.2748      14 -35.3063      15 -33.6884
      16 -32.2628      17 -32.4885      18 -33.6946      19 -33.4630      20 -33.5223
      21 -33.5174      22 -33.3985      23 -33.2104      24 -35.2964      25 -80.7579
      26 -80.6680      27 -81.0107      28 -80.7960      29 -80.6793      30 -81.0343
      31 -76.8117      32 -76.8158      33 -98.3654      34 -98.1557

 k-point     1 :       0.0000    0.0000    0.0000
  band No.  band energies     occupation 
     48      -0.2597      2.00000
     49       0.0289      2.00000
     50       0.8937      2.00000
     51       4.0390      0.00000
     52       4.1613      0.00000
     53       5.0171      0.00000

 k-point     4 :       0.0000    0.3333    0.0000
  band No.  band energies     occupation 
     48      -0.0199      2.00000
     49       0.1939      2.00000
     50       0.7835      2.00000
     51       3.9402      0.00000
     52       4.3722      0.00000
     53       4.5843      0.00000
```

The highest filled level is 0.894 eV and the lowest empty one 3.940, on the crystal's own zero. The band structure of this state, which has more k-points and is given with its DFT results, found its top 0.000 eV above the mesh's, so at 0.894 eV, and a gap of 3.046.

## The (011) face

The slab has 68 atoms in 2 repeats of the crystal, and as cut is 12.6 Å thick. No thicker one was run in DFT.

This is VASP's electrostatic energy of an electron, averaged over planes, on the slab's own zero. Each pair is a height above the slab's middle in Å and the energy in eV.

```
−14.01 3.328; −13.51 3.328; −13.01 3.328; −12.51 3.328; −12.01 3.327; −11.51 3.327; −11.01 3.326; −10.51 3.325; −10.01 3.324; −9.51 3.322; −9.01 3.320; −8.51 3.317; −8.01 3.309; −7.51 3.281; −7.01 3.164; −6.51 2.647; −6.01 1.113; −5.51 −1.846; −5.01 −7.525; −4.51 −6.549; −4.01 −1.291; −3.51 1.034; −3.01 1.084; −2.51 −1.391; −2.01 −6.506; −1.51 −9.445; −1.01 −6.009; −0.51 −3.482; −0.01 −0.574; 0.49 0.120; 0.99 −2.123; 1.49 −7.967; 1.99 −6.717; 2.49 −2.652; 2.99 −0.092; 3.49 0.426; 3.99 −2.147; 4.49 −6.792; 4.99 −9.498; 5.49 −7.073; 5.99 −3.804; 6.49 −0.295; 6.99 1.696; 7.49 2.232; 7.99 2.351; 8.49 2.377; 8.99 2.381; 9.49 2.380; 9.99 2.379; 10.49 2.377; 10.99 2.376; 11.49 2.375; 11.99 2.375; 12.49 2.374; 12.99 2.374; 13.49 2.374; 13.99 2.374
```

The vacuum level, read 1.5 Å from the cell's edge, is 3.328 eV below the slab and 2.374 above it. It changes by 0.001 eV over the next 0.7 Å inward.

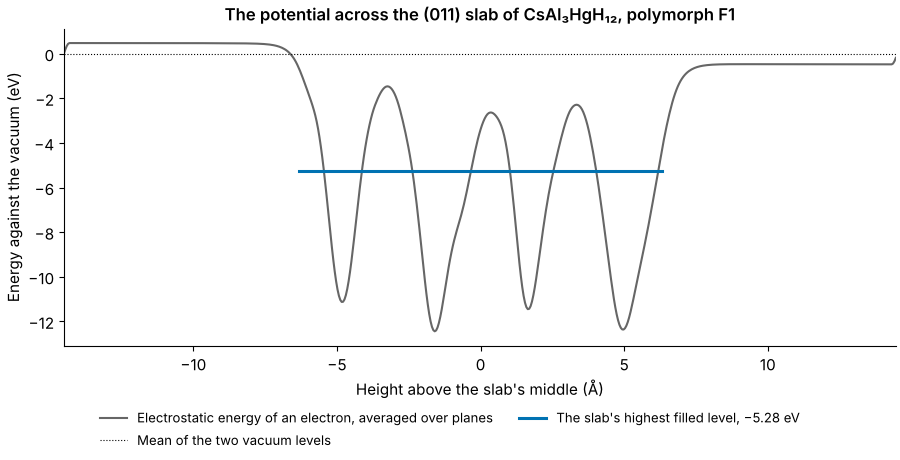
The potential across the (011) slab in r²SCAN+rVV10, with the slab's own highest filled level. The step at the cell's edge is the dipole correction.

VASP printed the potential at each atom's core, and the levels at the k-points of the slab's highest filled one and its lowest empty one:

```
 average (electrostatic) potential at core
       1 -35.0751       2 -36.1712       3 -34.9939       4 -38.0776       5 -36.9956
       6 -36.8643       7 -37.9515       8 -36.9960       9 -36.7478      10 -38.1385
      11 -37.9546      12 -35.3821      13 -36.4251      14 -36.2665      15 -37.7904
      16 -36.7498      17 -35.5967      18 -37.1776      19 -37.1270      20 -37.0514
      21 -37.0423      22 -35.9954      23 -36.8276      24 -37.1285      25 -37.1253
      26 -36.9911      27 -35.9597      28 -39.1068      29 -37.4161      30 -37.4198
      31 -38.8870      32 -37.2833      33 -37.2789      34 -39.1003      35 -38.8764
      36 -36.2995      37 -37.1122      38 -38.1066      39 -37.0544      40 -36.9589
      41 -35.8528      42 -37.7149      43 -37.6942      44 -37.4893      45 -37.4939
      46 -36.0740      47 -36.7455      48 -35.7961      49 -83.6633      50 -84.5829
      51 -83.7586      52 -84.3711      53 -84.4341      54 -84.1930      55 -84.5974
      56 -84.7233      57 -84.5779      58 -84.5368      59 -85.1699      60 -84.1924
      61 -80.3631      62 -80.1529      63 -80.6607      64 -80.8452      65-101.4292
      66-101.7625      67-102.2968      68-101.9882

 k-point     1 :       0.0000    0.0000    0.0000
  band No.  band energies     occupation 
     98      -2.7779      2.00000
     99      -2.6730      2.00000
    100      -2.4295      2.00000
    101       0.1376      0.00000
    102       0.3018      0.00000
    103       0.7096      0.00000

 k-point     3 :       0.0000    0.5000    0.0000
  band No.  band energies     occupation 
     98      -2.8057      2.00000
     99      -2.7742      2.00000
    100      -2.4546      2.00000
    101       0.0761      0.00000
    102       0.6106      0.00000
    103       0.6491      0.00000
```

The potential at each atom's core, in eV, is compared with that at the same site of the crystal. The atoms marked as inner give the shift between the two zeros, and the others show how far the face's influence reaches.

| Atom | Height (Å) | In the slab | In the crystal | Shift | Inner |
| --- | --- | --- | --- | --- | --- |
| H 1 | −6.10 | −35.075 | −33.463 | −1.612 |  |
| H 2 | −5.99 | −36.171 | −33.275 | −2.896 |  |
| H 3 | −5.85 | −34.994 | −32.263 | −2.731 |  |
| H 7 | −5.37 | −37.952 | −35.081 | −2.870 |  |
| H 5 | −5.20 | −36.996 | −33.651 | −3.345 |  |
| H 11 | −5.06 | −37.955 | −35.091 | −2.864 |  |
| H 4 | −4.98 | −38.078 | −35.306 | −2.771 |  |
| Al 49 | −4.96 | −83.663 | −80.758 | −2.905 |  |
| H 8 | −4.85 | −36.996 | −33.522 | −3.474 |  |
| Al 51 | −4.84 | −83.759 | −80.679 | −3.079 |  |
| H 9 | −4.83 | −36.748 | −33.517 | −3.230 |  |
| Cs 61 | −4.73 | −80.363 | −76.812 | −3.551 |  |
| H 6 | −4.70 | −36.864 | −33.650 | −3.214 |  |
| Al 50 | −4.59 | −84.583 | −81.011 | −3.572 |  |
| H 10 | −4.39 | −38.139 | −35.296 | −2.842 |  |
| H 13 | −3.75 | −36.425 | −33.251 | −3.174 |  |
| H 12 | −3.65 | −35.382 | −32.463 | −2.919 |  |
| H 14 | −3.36 | −36.267 | −33.398 | −2.868 |  |
| H 15 | −2.96 | −37.790 | −33.556 | −4.234 |  |
| H 16 | −2.77 | −36.750 | −33.210 | −3.539 |  |
| H 17 | −2.55 | −35.597 | −32.236 | −3.361 |  |
| Hg 65 | −2.03 | −101.429 | −98.156 | −3.273 | yes |
| Al 52 | −1.72 | −84.371 | −80.796 | −3.575 | yes |
| H 18 | −1.70 | −37.178 | −33.695 | −3.483 | yes |
| H 19 | −1.70 | −37.127 | −33.688 | −3.439 | yes |
| Al 53 | −1.64 | −84.434 | −81.034 | −3.400 | yes |
| Al 54 | −1.55 | −84.193 | −80.668 | −3.525 | yes |
| H 20 | −1.52 | −37.051 | −33.581 | −3.470 | yes |
| H 21 | −1.52 | −37.042 | −33.583 | −3.460 | yes |
| Cs 62 | −1.06 | −80.153 | −76.816 | −3.337 | yes |
| H 22 | −0.66 | −35.995 | −32.489 | −3.507 | yes |
| Hg 66 | −0.61 | −101.763 | −98.365 | −3.397 | yes |
| H 23 | −0.49 | −36.828 | −33.275 | −3.553 | yes |
| H 24 | −0.12 | −37.129 | −33.503 | −3.625 | yes |
| H 25 | 0.12 | −37.125 | −33.463 | −3.662 | yes |
| H 26 | 0.46 | −36.991 | −33.275 | −3.716 | yes |
| H 27 | 0.58 | −35.960 | −32.263 | −3.697 | yes |
| Al 55 | 1.50 | −84.597 | −80.758 | −3.839 | yes |
| H 28 | 1.51 | −39.107 | −35.306 | −3.800 | yes |
| H 29 | 1.53 | −37.416 | −33.651 | −3.765 | yes |
| H 30 | 1.53 | −37.420 | −33.650 | −3.770 | yes |
| H 31 | 1.59 | −38.887 | −35.081 | −3.806 | yes |
| Al 56 | 1.60 | −84.723 | −81.011 | −3.713 | yes |
| Al 57 | 1.67 | −84.578 | −80.679 | −3.899 | yes |
| H 32 | 1.68 | −37.283 | −33.522 | −3.761 | yes |
| H 33 | 1.69 | −37.279 | −33.517 | −3.761 | yes |
| H 34 | 2.05 | −39.100 | −35.296 | −3.804 | yes |
| Cs 63 | 2.13 | −80.661 | −76.812 | −3.849 | yes |
| H 35 | 2.22 | −38.876 | −35.091 | −3.785 | yes |
| H 36 | 2.59 | −36.300 | −32.463 | −3.836 |  |
| H 37 | 2.75 | −37.112 | −33.251 | −3.861 |  |
| H 38 | 3.02 | −38.107 | −33.398 | −4.708 |  |
| H 39 | 3.35 | −37.054 | −33.556 | −3.498 |  |
| H 40 | 3.87 | −36.959 | −33.210 | −3.748 |  |
| H 41 | 4.05 | −35.853 | −32.236 | −3.617 |  |
| Hg 67 | 4.51 | −102.297 | −98.156 | −4.141 |  |
| Al 59 | 4.63 | −85.170 | −81.034 | −4.136 |  |
| Al 58 | 4.83 | −84.537 | −80.796 | −3.741 |  |
| H 43 | 4.85 | −37.694 | −33.688 | −4.006 |  |
| H 42 | 4.85 | −37.715 | −33.695 | −4.020 |  |
| H 44 | 5.14 | −37.489 | −33.581 | −3.908 |  |
| Al 60 | 5.18 | −84.192 | −80.668 | −3.524 |  |
| H 45 | 5.19 | −37.494 | −33.583 | −3.911 |  |
| Cs 64 | 5.43 | −80.845 | −76.816 | −4.029 |  |
| H 46 | 5.74 | −36.074 | −32.489 | −3.585 |  |
| Hg 68 | 5.87 | −101.988 | −98.365 | −3.623 |  |
| H 47 | 6.11 | −36.745 | −33.275 | −3.471 |  |
| H 48 | 6.55 | −35.796 | −33.503 | −2.293 |  |

The 28 inner atoms' mean shift is −3.631 eV, with a scatter of 0.069 about a slope that, if it went on, would drop 0.68 eV from the middle to a side.

No band edges are taken from this face, since its two sides differ, and its middle holds a field of about 0.1 V/Å, in a slab 13 Å thick. Its own highest filled level lies 5.76 and 4.80 eV under the vacuum below and above.

## The (001) face

The slab has 68 atoms in 2 repeats of the crystal, and as cut is 16.3 Å thick. No thicker one was run in DFT.

This is VASP's electrostatic energy of an electron, averaged over planes, on the slab's own zero. Each pair is a height above the slab's middle in Å and the energy in eV.

```
−15.84 4.353; −15.34 4.354; −14.84 4.354; −14.34 4.354; −13.84 4.354; −13.34 4.354; −12.84 4.353; −12.34 4.353; −11.84 4.351; −11.34 4.346; −10.84 4.327; −10.34 4.247; −9.84 3.895; −9.34 2.285; −8.84 −2.218; −8.34 −3.856; −7.84 0.040; −7.34 2.754; −6.84 3.492; −6.34 2.215; −5.84 −3.177; −5.34 −6.038; −4.84 −4.681; −4.34 −4.526; −3.84 −5.202; −3.34 −5.080; −2.84 0.406; −2.34 1.449; −1.84 −1.429; −1.34 −5.062; −0.84 −5.557; −0.34 −2.129; 0.16 0.226; 0.66 −2.133; 1.16 −5.541; 1.66 −2.935; 2.16 0.999; 2.66 1.718; 3.16 −1.919; 3.66 −6.933; 4.16 −5.238; 4.66 −5.785; 5.16 −5.368; 5.66 −7.204; 6.16 −2.322; 6.66 0.452; 7.16 −1.453; 7.66 −5.517; 8.16 −6.657; 8.66 −3.615; 9.16 −0.041; 9.66 1.313; 10.16 1.968; 10.66 2.378; 11.16 2.638; 11.66 2.797; 12.16 2.887; 12.66 2.935; 13.16 2.959; 13.66 2.970; 14.16 2.975; 14.66 2.976; 15.16 2.977; 15.66 2.977
```

The vacuum level, read 1.5 Å from the cell's edge, is 4.354 eV below the slab and 2.977 above it. It changes by 0.002 eV over the next 0.7 Å inward.

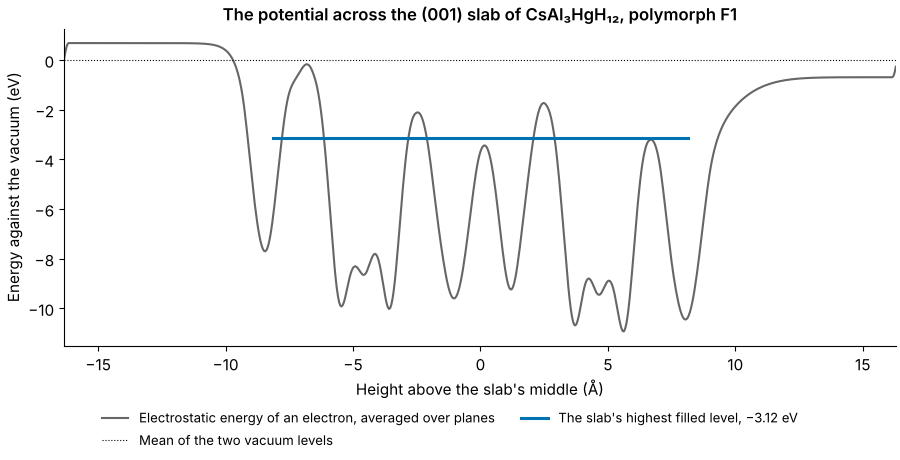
The potential across the (001) slab in r²SCAN+rVV10, with the slab's own highest filled level. The step at the cell's edge is the dipole correction.

VASP printed the potential at each atom's core, and the levels at the k-points of the slab's highest filled one and its lowest empty one:

```
 average (electrostatic) potential at core
       1 -36.4365       2 -36.4440       3 -36.4552       4 -36.4379       5 -34.8194
       6 -34.9422       7 -35.7593       8 -35.7852       9 -35.8113      10 -35.8238
      11 -35.8038      12 -35.8187      13 -35.6111      14 -35.5798      15 -35.6622
      16 -35.6600      17 -36.0083      18 -36.0010      19 -35.9980      20 -35.9868
      21 -35.8362      22 -35.8524      23 -34.9933      24 -34.9970      25 -38.2437
      26 -38.2354      27 -38.0546      28 -38.0651      29 -35.3410      30 -35.3633
      31 -36.5953      32 -36.7026      33 -36.7402      34 -36.7766      35 -36.7301
      36 -36.7779      37 -36.4274      38 -36.4840      39 -36.4908      40 -36.4618
      41 -36.9572      42 -36.9520      43 -36.9417      44 -36.9388      45 -36.6900
      46 -36.7911      47 -35.7681      48 -35.7668      49 -83.0021      50 -83.0059
      51 -83.3561      52 -83.3595      53 -83.1509      54 -83.1526      55 -83.8390
      56 -83.8563      57 -84.2477      58 -84.2351      59 -83.9913      60 -83.9833
      61 -79.4896      62 -79.4937      63 -80.4193      64 -80.4189      65-100.7985
      66-100.8232      67-101.3103      68-101.1149

 k-point     3 :       0.0000    0.3333    0.0000
  band No.  band energies     occupation 
     98      -2.1421      2.00000
     99      -1.8693      2.00000
    100       0.5488      1.98758
    101       0.6549      0.01242
    102       0.9899      0.00000
    103       1.2108      0.00000
```

The potential at each atom's core, in eV, is compared with that at the same site of the crystal. The atoms marked as inner give the shift between the two zeros, and the others show how far the face's influence reaches.

| Atom | Height (Å) | In the slab | In the crystal | Shift | Inner |
| --- | --- | --- | --- | --- | --- |
| H 4 | −8.92 | −36.438 | −35.091 | −1.347 |  |
| H 2 | −8.91 | −36.444 | −35.296 | −1.148 |  |
| Hg 65 | −8.44 | −100.799 | −98.365 | −2.433 |  |
| Hg 66 | −8.43 | −100.823 | −98.156 | −2.668 |  |
| H 1 | −8.41 | −36.437 | −35.306 | −1.130 |  |
| H 3 | −8.40 | −36.455 | −35.081 | −1.374 |  |
| H 5 | −7.21 | −34.819 | −32.236 | −2.583 |  |
| H 6 | −7.19 | −34.942 | −32.263 | −2.679 |  |
| H 7 | −5.61 | −35.759 | −33.398 | −2.361 |  |
| H 8 | −5.59 | −35.785 | −33.503 | −2.282 |  |
| Al 49 | −5.58 | −83.002 | −80.668 | −2.334 |  |
| Al 50 | −5.56 | −83.006 | −80.679 | −2.327 |  |
| H 10 | −5.49 | −35.824 | −33.581 | −2.242 |  |
| H 12 | −5.48 | −35.819 | −33.583 | −2.236 |  |
| H 11 | −5.48 | −35.804 | −33.517 | −2.286 |  |
| H 9 | −5.48 | −35.811 | −33.522 | −2.289 |  |
| H 13 | −5.23 | −35.611 | −33.210 | −2.401 |  |
| H 14 | −5.22 | −35.580 | −33.275 | −2.304 |  |
| Al 51 | −4.58 | −83.356 | −81.034 | −2.322 |  |
| Al 52 | −4.56 | −83.359 | −81.011 | −2.349 |  |
| H 15 | −3.80 | −35.662 | −33.275 | −2.387 |  |
| H 16 | −3.79 | −35.660 | −33.251 | −2.409 |  |
| H 17 | −3.56 | −36.008 | −33.695 | −2.314 |  |
| H 18 | −3.55 | −36.001 | −33.688 | −2.313 |  |
| H 19 | −3.54 | −35.998 | −33.651 | −2.347 |  |
| H 20 | −3.54 | −35.987 | −33.650 | −2.337 |  |
| Al 53 | −3.51 | −83.151 | −80.796 | −2.355 | yes |
| Al 54 | −3.50 | −83.153 | −80.758 | −2.395 | yes |
| H 21 | −3.42 | −35.836 | −33.463 | −2.373 | yes |
| H 22 | −3.42 | −35.852 | −33.556 | −2.297 | yes |
| H 23 | −1.85 | −34.993 | −32.489 | −2.505 | yes |
| H 24 | −1.84 | −34.997 | −32.463 | −2.534 | yes |
| Cs 61 | −1.06 | −79.490 | −76.816 | −2.674 | yes |
| Cs 62 | −1.03 | −79.494 | −76.812 | −2.682 | yes |
| H 25 | 1.03 | −38.244 | −35.306 | −2.937 | yes |
| Hg 67 | 1.11 | −101.310 | −98.365 | −2.945 | yes |
| H 26 | 1.11 | −38.235 | −35.296 | −2.939 | yes |
| H 27 | 1.27 | −38.055 | −35.081 | −2.974 | yes |
| Hg 68 | 1.33 | −101.115 | −98.156 | −2.959 | yes |
| H 28 | 1.36 | −38.065 | −35.091 | −2.974 | yes |
| H 29 | 1.96 | −35.341 | −32.236 | −3.105 | yes |
| H 30 | 1.96 | −35.363 | −32.263 | −3.101 | yes |
| Al 55 | 3.59 | −83.839 | −80.668 | −3.171 |  |
| Al 56 | 3.59 | −83.856 | −80.679 | −3.177 |  |
| H 31 | 3.59 | −36.595 | −33.398 | −3.197 |  |
| H 32 | 3.63 | −36.703 | −33.503 | −3.199 |  |
| H 35 | 3.72 | −36.730 | −33.517 | −3.213 |  |
| H 34 | 3.72 | −36.777 | −33.581 | −3.195 |  |
| H 33 | 3.72 | −36.740 | −33.522 | −3.218 |  |
| H 36 | 3.73 | −36.778 | −33.583 | −3.195 |  |
| H 37 | 3.94 | −36.427 | −33.210 | −3.217 |  |
| H 38 | 3.96 | −36.484 | −33.275 | −3.209 |  |
| Al 57 | 4.63 | −84.248 | −81.034 | −3.213 |  |
| Al 58 | 4.65 | −84.235 | −81.011 | −3.224 |  |
| H 39 | 5.38 | −36.491 | −33.275 | −3.216 |  |
| H 40 | 5.39 | −36.462 | −33.251 | −3.210 |  |
| H 41 | 5.64 | −36.957 | −33.695 | −3.263 |  |
| H 42 | 5.64 | −36.952 | −33.688 | −3.264 |  |
| H 43 | 5.66 | −36.942 | −33.651 | −3.291 |  |
| H 44 | 5.66 | −36.939 | −33.650 | −3.288 |  |
| Al 59 | 5.67 | −83.991 | −80.796 | −3.195 |  |
| Al 60 | 5.69 | −83.983 | −80.758 | −3.225 |  |
| H 46 | 5.79 | −36.791 | −33.556 | −3.235 |  |
| H 45 | 5.79 | −36.690 | −33.463 | −3.227 |  |
| H 47 | 7.35 | −35.768 | −32.489 | −3.280 |  |
| H 48 | 7.37 | −35.767 | −32.463 | −3.304 |  |
| Cs 63 | 8.04 | −80.419 | −76.816 | −3.604 |  |
| Cs 64 | 8.05 | −80.419 | −76.812 | −3.607 |  |

The 16 inner atoms' mean shift is −2.734 eV, with a scatter of 0.030 about a slope that, if it went on, would drop 1.09 eV from the middle to a side.

No band edges are taken from this face, since its two sides differ, and its middle holds a field of about 0.1 V/Å, in a slab 16 Å thick. Its own highest filled level lies 3.81 and 2.43 eV under the vacuum below and above.

## The (1 −1 0) face

The slab has 68 atoms in 2 repeats of the crystal, and as cut is 9.0 Å thick. No thicker one was run in DFT.

This is VASP's electrostatic energy of an electron, averaged over planes, on the slab's own zero. Each pair is a height above the slab's middle in Å and the energy in eV.

```
−12.19 2.388; −11.69 2.388; −11.19 2.388; −10.69 2.389; −10.19 2.389; −9.69 2.389; −9.19 2.390; −8.69 2.391; −8.19 2.392; −7.69 2.392; −7.19 2.392; −6.69 2.386; −6.19 2.357; −5.69 2.220; −5.19 1.617; −4.69 0.232; −4.19 −2.331; −3.69 −5.402; −3.19 −5.055; −2.69 −3.299; −2.19 −3.495; −1.69 −2.084; −1.19 −2.568; −0.69 −4.077; −0.19 −3.486; 0.31 −3.643; 0.81 −6.210; 1.31 −6.340; 1.81 −3.479; 2.31 −4.684; 2.81 −3.456; 3.31 −3.016; 3.81 −4.722; 4.31 −2.499; 4.81 0.579; 5.31 1.412; 5.81 2.005; 6.31 2.191; 6.81 2.229; 7.31 2.237; 7.81 2.238; 8.31 2.238; 8.81 2.238; 9.31 2.238; 9.81 2.238; 10.31 2.238; 10.81 2.238; 11.31 2.238; 11.81 2.238; 12.31 2.238
```

The vacuum level, read 1.5 Å from the cell's edge, is 2.388 eV below the slab and 2.238 above it. It changes by 0.001 eV over the next 0.7 Å inward.

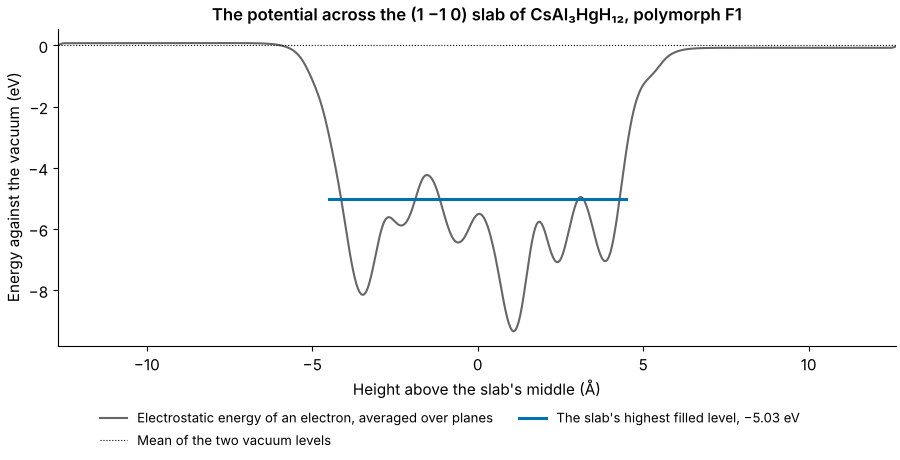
The potential across the (1 −1 0) slab in r²SCAN+rVV10, with the slab's own highest filled level.

VASP printed the potential at each atom's core, and the levels at the k-points of the slab's highest filled one and its lowest empty one:

```
 average (electrostatic) potential at core
       1 -35.3912       2 -35.6206       3 -38.8243       4 -35.4244       5 -35.4113
       6 -35.5260       7 -35.7416       8 -38.8077       9 -36.2913      10 -36.3203
      11 -36.8108      12 -37.0078      13 -35.8282      14 -35.8743      15 -37.4175
      16 -37.5446      17 -38.8291      18 -36.9748      19 -36.8926      20 -38.7675
      21 -36.8919      22 -36.9134      23 -37.7553      24 -37.6799      25 -37.6996
      26 -37.6212      27 -39.3953      28 -38.1384      29 -38.1498      30 -36.4645
      31 -36.5364      32 -39.3653      33 -38.0532      34 -38.0805      35 -37.8435
      36 -37.8756      37 -36.8747      38 -36.8766      39 -38.7490      40 -38.7289
      41 -39.1829      42 -38.8243      43 -38.8184      44 -39.1944      45 -38.5813
      46 -38.5653      47 -37.2865      48 -37.3187      49 -84.0045      50 -83.8750
      51 -83.8972      52 -83.9084      53 -84.9277      54 -84.9122      55 -85.2516
      56 -85.2182      57 -85.4397      58 -85.4184      59 -85.6152      60 -85.6013
      61 -80.6497      62 -80.6188      63 -80.7524      64 -80.7302      65-101.8638
      66-102.1160      67-102.2848      68-102.4349

 k-point     4 :       0.5000    0.5000    0.0000
  band No.  band energies     occupation 
     98      -3.1848      2.00000
     99      -2.8251      2.00000
    100      -2.7158      2.00000
    101       0.0829      0.00000
    102       0.2638      0.00000
    103       0.4952      0.00000

 k-point     1 :       0.0000    0.0000    0.0000
  band No.  band energies     occupation 
     98      -3.2046      2.00000
     99      -2.8832      2.00000
    100      -2.7310      2.00000
    101      -0.1496      0.00000
    102       0.1700      0.00000
    103       0.5964      0.00000
```

The potential at each atom's core, in eV, is compared with that at the same site of the crystal. The atoms marked as inner give the shift between the two zeros, and the others show how far the face's influence reaches.

| Atom | Height (Å) | In the slab | In the crystal | Shift | Inner |
| --- | --- | --- | --- | --- | --- |
| H 1 | −4.98 | −35.391 | −33.503 | −1.888 |  |
| H 2 | −4.90 | −35.621 | −33.398 | −2.222 |  |
| H 8 | −4.66 | −38.808 | −35.306 | −3.501 |  |
| H 3 | −4.44 | −38.824 | −35.296 | −3.528 |  |
| Cs 61 | −3.83 | −80.650 | −76.816 | −3.834 |  |
| H 5 | −3.77 | −35.411 | −33.695 | −1.717 |  |
| H 4 | −3.76 | −35.424 | −33.651 | −1.774 |  |
| Cs 62 | −3.71 | −80.619 | −76.812 | −3.807 |  |
| Al 50 | −3.44 | −83.875 | −80.668 | −3.207 |  |
| H 6 | −3.39 | −35.526 | −32.236 | −3.290 |  |
| Al 49 | −3.34 | −84.004 | −80.679 | −3.325 |  |
| H 10 | −3.19 | −36.320 | −33.251 | −3.069 |  |
| H 9 | −3.15 | −36.291 | −33.275 | −3.017 |  |
| H 7 | −3.11 | −35.742 | −32.263 | −3.479 |  |
| H 11 | −2.60 | −36.811 | −33.210 | −3.600 |  |
| H 12 | −2.51 | −37.008 | −33.275 | −3.733 |  |
| Al 51 | −2.40 | −83.897 | −80.796 | −3.101 |  |
| Al 52 | −2.39 | −83.908 | −80.758 | −3.150 |  |
| H 15 | −2.05 | −37.417 | −33.583 | −3.835 |  |
| H 16 | −2.03 | −37.545 | −33.522 | −4.022 |  |
| H 14 | −1.99 | −35.874 | −32.463 | −3.411 |  |
| H 13 | −1.98 | −35.828 | −32.489 | −3.340 |  |
| Hg 65 | −1.80 | −101.864 | −98.156 | −3.708 |  |
| H 17 | −1.65 | −38.829 | −35.091 | −3.738 | yes |
| H 18 | −1.25 | −36.975 | −33.556 | −3.419 | yes |
| H 19 | −1.25 | −36.893 | −33.463 | −3.430 | yes |
| H 20 | −1.03 | −38.767 | −35.081 | −3.686 | yes |
| H 21 | −0.94 | −36.892 | −33.688 | −3.203 | yes |
| H 22 | −0.94 | −36.913 | −33.650 | −3.263 | yes |
| Hg 66 | −0.77 | −102.116 | −98.365 | −3.751 | yes |
| Al 53 | −0.56 | −84.928 | −81.011 | −3.917 | yes |
| Al 54 | −0.55 | −84.912 | −81.034 | −3.878 | yes |
| H 23 | −0.17 | −37.755 | −33.581 | −4.174 | yes |
| H 24 | −0.16 | −37.680 | −33.517 | −4.163 | yes |
| H 25 | 0.16 | −37.700 | −33.503 | −4.196 | yes |
| H 26 | 0.17 | −37.621 | −33.398 | −4.223 | yes |
| H 27 | 0.62 | −39.395 | −35.296 | −4.099 | yes |
| Cs 63 | 0.79 | −80.752 | −76.816 | −3.937 | yes |
| Cs 64 | 0.85 | −80.730 | −76.812 | −3.918 | yes |
| H 28 | 0.93 | −38.138 | −33.651 | −4.488 | yes |
| H 29 | 0.93 | −38.150 | −33.695 | −4.455 | yes |
| H 30 | 1.08 | −36.465 | −32.236 | −4.229 | yes |
| H 31 | 1.14 | −36.536 | −32.263 | −4.274 | yes |
| Al 55 | 1.19 | −85.252 | −80.679 | −4.572 | yes |
| Al 56 | 1.19 | −85.218 | −80.668 | −4.550 | yes |
| H 32 | 1.32 | −39.365 | −35.306 | −4.059 | yes |
| H 33 | 1.32 | −38.053 | −33.275 | −4.778 | yes |
| H 34 | 1.32 | −38.081 | −33.251 | −4.829 | yes |
| Al 58 | 2.30 | −85.418 | −80.758 | −4.660 |  |
| Al 57 | 2.31 | −85.440 | −80.796 | −4.644 |  |
| H 35 | 2.33 | −37.843 | −33.210 | −4.633 |  |
| H 36 | 2.33 | −37.876 | −33.275 | −4.600 |  |
| H 38 | 2.44 | −36.877 | −32.463 | −4.413 |  |
| H 37 | 2.44 | −36.875 | −32.489 | −4.386 |  |
| H 39 | 2.64 | −38.749 | −33.583 | −5.166 |  |
| H 40 | 2.65 | −38.729 | −33.522 | −5.207 |  |
| Hg 67 | 2.79 | −102.285 | −98.156 | −4.129 |  |
| H 43 | 3.44 | −38.818 | −33.463 | −5.355 |  |
| H 42 | 3.46 | −38.824 | −33.556 | −5.268 |  |
| H 45 | 3.82 | −38.581 | −33.688 | −4.893 |  |
| H 46 | 3.82 | −38.565 | −33.650 | −4.915 |  |
| Al 60 | 3.89 | −85.601 | −81.034 | −4.567 |  |
| Al 59 | 3.89 | −85.615 | −81.011 | −4.605 |  |
| Hg 68 | 3.97 | −102.435 | −98.365 | −4.070 |  |
| H 44 | 3.98 | −39.194 | −35.081 | −4.113 |  |
| H 41 | 4.11 | −39.183 | −35.091 | −4.092 |  |
| H 47 | 5.27 | −37.286 | −33.581 | −3.705 |  |
| H 48 | 5.28 | −37.319 | −33.517 | −3.801 |  |

The 25 inner atoms' mean shift is −4.049 eV, with a scatter of 0.243 about a slope that, if it went on, would drop 1.67 eV from the middle to a side.

No band edges are taken from this face, since its two sides differ, and its middle holds a field of about 0.4 V/Å, in a slab 9 Å thick. Its own highest filled level lies 5.10 and 4.95 eV under the vacuum below and above.

## Limits

The faces are clean and in vacuum. Water, adsorbates or another termination add dipoles, which would move these levels. Spin–orbit coupling is left out, and would move an edge that lies on a heavy element. (011) gives no band edges, since its two sides differ, and its middle holds a field of about 0.1 V/Å, in a slab 13 Å thick. (001) gives no band edges, since its two sides differ, and its middle holds a field of about 0.1 V/Å, in a slab 16 Å thick. (1 −1 0) gives no band edges, since its two sides differ, and its middle holds a field of about 0.4 V/Å, in a slab 9 Å thick.
